# Polymorphs under pressure: Al5N3P2O12, polymorph S1

DFT here is VASP in r²SCAN+rVV10.

The nominal charges in Al5N3P2O12 are Al +3, N +5, P -3 and O -2.

## The polymorphs of Al5N3P2O12 under pressure

Pressure favours the denser polymorph, since its free energy rises at a rate equal to its volume. All are counted from S1, which has the lowest free energy at 300 K among those calculated in DFT, though it need not have the lowest static energy. To first order, one that lies ΔF above it and differs in volume by ΔV overtakes it at P = −ΔF/ΔV, where one GPa times one Å³ is 6.2415 meV. The static energy ΔE gives a second estimate, without vibrations or the orderings' entropy.

No new runs are needed for this. A static energy is that of the polymorph's lowest state, as it was relaxed for the ranking in r²SCAN+rVV10, with no spin–orbit coupling, and a volume is the mean over its states by their shares at 300 K. The free energies are those of the polymorphs' ranking, which adds the learned potential's harmonic vibrations and the orderings' entropy to DFT's energies. A relaxation settles a volume only roughly, so a ΔV within a chosen 0.5%, here 0.063 Å³/atom, is taken to leave the crossing unresolved.

| polymorph | volume (Å³/atom) | ΔV (Å³/atom) | ΔF at 300 K (meV/atom) | static ΔE (meV/atom) | crossing at 300 K (GPa) | static crossing (GPa) |
| --- | --- | --- | --- | --- | --- | --- |
| S1 | 12.534 | 0.000 | 0.00 | 0.00 | — | — |
| S2 | 12.592 | +0.058 | +0.78 | +1.48 | unresolved | unresolved |
| S3 | 12.725 | +0.191 | +5.53 | +5.55 | none | none |
| S4 | 12.632 | +0.098 | +9.07 | +11.32 | none | none |
| S6 | 12.600 | +0.066 | +10.12 | +12.20 | none | none |
| S11 | 12.853 | +0.319 | +11.27 | +14.10 | none | none |
| S7 | 12.866 | +0.332 | +11.64 | +12.37 | none | none |
| S8 | 12.849 | +0.315 | +11.94 | +12.79 | none | none |
| S15 | 12.837 | +0.303 | +11.99 | +14.54 | none | none |
| S9 | 12.859 | +0.325 | +12.11 | +14.27 | none | none |

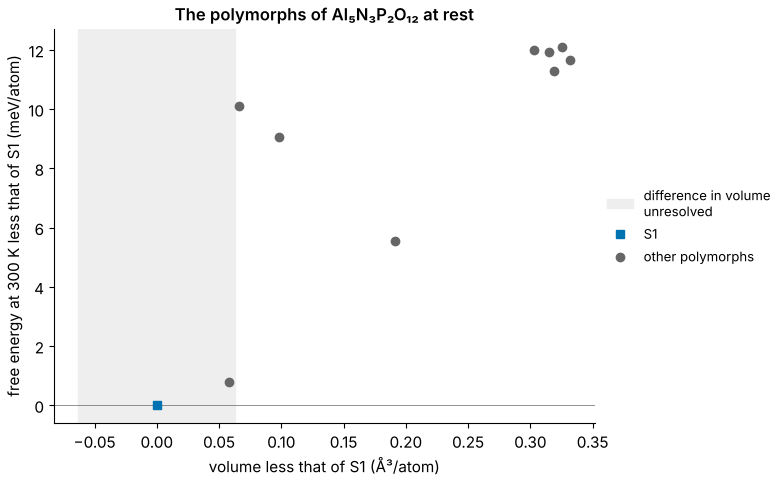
Each polymorph's free energy at 300 K against its static volume, both counted from those of S1. Pressure favours the points to the left.

First order neglects that two polymorphs may compress differently, so it holds only at a pressure that is small beside the bulk modulus. That of S1, as Reuss's bound from its elastic tensor, is 63.3 GPa, and the order is followed to a fifth of it, 12.7 GPa. No polymorph that is more than 0.5% denser overtakes S1 at 300 K up to 12.7 GPa.

### How far to trust it

The thermal terms are the learned potential's and harmonic, which is poor for a polymorph with soft modes, and nothing here measures their error. The volumes are static ones at rest, so thermal expansion is left out. Only polymorphs that were calculated in DFT are compared, so a denser one that is high at rest would be missed, and so would decomposition into other compounds.
